# Compression and biaxial strain: BaCaPb4Br2O5, polymorph F1

The nominal charges in BaCaPb4Br2O5 are Ba +2, Ca +2, Pb +2, Br -1 and O -2.

## Compression and biaxial strain of BaCaPb4Br2O5, polymorph F1

The elastic constants hold for small strains. These calculations go further, to see how the crystal stiffens under pressure, which of its bonds give way, and what it would cost to hold it to a substrate. They also follow its gap.

The values are for this polymorph's structure F1-1.

### The set-up

The settings and the unstrained structure are those of the elastic constants: VASP with plane waves up to 600 eV and r²SCAN+rVV10, in a cell of 52 atoms with a 3×2×1 k-mesh. There is no spin polarisation or spin–orbit coupling. Normal stresses first have the finite basis's offset taken off, which the strained cells put at 0.100 GPa, with tension positive, times the unstrained volume over the cell's own. The unstrained cell keeps a stress of 0.004 -0.004 -0.008 0.000 0.000 0.000 GPa, with tension positive and in the order xx, yy, zz, yz, xz, xy. All pressures, stresses and energies here are counted from the unstrained cell's. A gap is the least over the k-mesh and the two k-points at which an earlier k-mesh had its band edges, so an edge that moved elsewhere, or to another k-point that was equivalent before the strain, would be missed. The k-points are in the calculated cell's reciprocal vectors. A relaxation starts from a guess in the open learned potential PET-OMat, as far as that stays near the start, and DFT takes it to forces under 10 meV/Å, or 20 after eight points. One that doesn't get there may end by repeating its best geometry. For each point the listings have VASP's last cycle, its energy in eV and its stress, and then the largest force. The stress is in kbar, in the order xx, yy, zz, xy, yz, zx, and is positive in compression, so a tenth of the mean of the first three is a pressure in GPa. The unstrained cell's last point was:

```
DAV:  14    -0.136080473168E+04    0.33469E-09   -0.99713E-09  1312   0.715E-04
   1 F= -.13608047E+04 E0= -.13608047E+04  d E =-.927017E-59
  in kB      -1.03860    -0.96649    -0.91958     0.00000     0.00000    -0.00000
```

The levels, in eV, are:

```
on the mesh  k = 0.3333 0.0000 0.0000  highest filled 1.9806  lowest empty 5.0066
on the mesh  k = 0.3333 0.5000 0.0000  highest filled 1.9668  lowest empty 4.8978
at an edge   k = 0.5000 0.0000 0.0000  highest filled 1.9980  lowest empty 5.0214
at an edge   k = 0.2500 0.5000 0.0000  highest filled 1.9500  lowest empty 4.9060
```

The gap is 4.8978 − 1.9980 = 2.8998 eV.

### Under pressure

At each pressure the cell and the atoms relax to the least enthalpy, E + PV. The cell keeps its atoms and whatever symmetry it has, so a transition that needs a larger or less symmetric one would not show. Space groups are those found within 0.01 Å.

At a target of 0.75 GPa the points were:

```
point 1
DAV:  11    -0.136073364937E+04    0.15121E-05   -0.75571E-06  2112   0.117E-02
   1 F= -.13607336E+04 E0= -.13607336E+04  d E =-.592714-118
  in kB       6.13117     5.81084     5.46056     0.00000     0.00000     0.00000
  largest force 32.1 meV/Å
point 2
DAV:   9    -0.136073008867E+04    0.22958E-06   -0.48023E-06  1768   0.136E-02
   1 F= -.13607301E+04 E0= -.13607301E+04  d E =-.189760E-93
  in kB       6.50320     6.34665     6.19964     0.00000     0.00000     0.00000
  largest force 22.6 meV/Å
point 3
DAV:   9    -0.136072101945E+04   -0.10799E-05   -0.13637E-05  2648   0.169E-02
   1 F= -.13607210E+04 E0= -.13607210E+04  d E =-.197766E-86
  in kB       6.89005     6.83900     6.88882     0.00000     0.00000    -0.00000
  largest force 7.5 meV/Å
point 4
DAV:   8    -0.136072188221E+04   -0.13596E-05   -0.10105E-05  2136   0.157E-02
   1 F= -.13607219E+04 E0= -.13607219E+04  d E =-.402135E-82
  in kB       6.63775     6.68877     6.76429     0.00000     0.00000    -0.00000
  largest force 3.7 meV/Å
point 5
DAV:   9    -0.136072487833E+04    0.11514E-05   -0.27327E-06  1504   0.112E-02
   1 F= -.13607249E+04 E0= -.13607249E+04  d E =-.270510E-77
  in kB       6.38241     6.48865     6.55782     0.00000     0.00000    -0.00000
  largest force 6.5 meV/Å
```

The last point's cell, positions and forces are:

```
  volume of cell :     1160.47
      direct lattice vectors                 reciprocal lattice vectors
     0.000000000  0.000000000  5.926874729     0.000000000  0.000000000  0.168722986
    13.243455078  0.000000000  0.000000000     0.075508996  0.000000000  0.000000000
     0.000000000 14.784561275  0.000000000     0.000000000  0.067638125  0.000000000

 POSITION                                       TOTAL-FORCE (eV/Angst)
 -----------------------------------------------------------------------------------
      4.63177      2.09614      3.21283        -0.000406     -0.000260     -0.000439
      0.35945      3.69614      4.72112         0.000737      0.000000      0.000198
      1.74966     12.57049      3.28350        -0.000778      0.000389     -0.000842
      4.87207      2.21407      0.32007         0.000778     -0.000389     -0.000842
      1.98996     12.68842      0.24939         0.000406      0.000260     -0.000439
      6.26228     11.08842      1.75768        -0.000737      0.000000      0.000198
      1.74966      9.60635      3.28350        -0.000778     -0.000389     -0.000842
      4.63177      5.29614      3.21283        -0.000406      0.000260     -0.000439
      1.98996      9.48842      0.24939         0.000406     -0.000260     -0.000439
      4.87207      5.17821      0.32007         0.000778      0.000389     -0.000842
     11.49380      2.21407      2.64337         0.000778     -0.000389      0.000842
      6.98118      3.69614      4.16919         0.000737      0.000000     -0.000198
      8.61169     12.68842      2.71404         0.000406      0.000260      0.000439
     11.25350      2.09614      5.67748        -0.000406     -0.000260      0.000439
      8.37139     12.57049      5.60681        -0.000778      0.000389      0.000842
     12.88400     11.08842      1.20575        -0.000737      0.000000     -0.000198
      8.61169      9.48842      2.71404         0.000406     -0.000260      0.000439
     11.49380      5.17821      2.64337         0.000778      0.000389      0.000842
      8.37139      9.60635      5.60681        -0.000778     -0.000389      0.000842
     11.25350      5.29614      5.67748        -0.000406      0.000260      0.000439
      5.73691      3.69614      1.93820         0.002179      0.000000     -0.006083
      0.88482     11.08842      4.90163        -0.002179      0.000000     -0.006083
     12.35863      3.69614      1.02524         0.002179      0.000000      0.006083
      7.50655     11.08842      3.98868        -0.002179      0.000000      0.006083
      1.52153      1.80717      1.41549        -0.000378     -0.000254      0.001062
      5.10019     12.97739      4.37892         0.000378      0.000254      0.001062
      5.10019      9.19945      4.37892         0.000378     -0.000254      0.001062
      1.52153      5.58511      1.41549        -0.000378      0.000254      0.001062
      8.14326      1.80717      1.54795        -0.000378     -0.000254     -0.001062
     11.72192     12.97739      4.51139         0.000378      0.000254     -0.001062
     11.72192      9.19945      4.51139         0.000378     -0.000254     -0.001062
      8.14326      5.58511      1.54795        -0.000378      0.000254     -0.001062
      3.13391      3.69614      4.78847         0.001382      0.000000     -0.000373
      3.48781     11.08842      1.82503        -0.001382      0.000000     -0.000373
      9.75564      3.69614      4.10184         0.001382      0.000000      0.000373
     10.10954     11.08842      1.13840        -0.001382      0.000000      0.000373
      6.30254      1.64939      4.65191         0.000751     -0.001288     -0.001437
      0.31918     13.13517      1.68847        -0.000751      0.001288     -0.001437
      4.19598      0.65380      1.66779         0.000724     -0.001114     -0.002504
      2.42575     14.13076      4.63122        -0.000724      0.001114     -0.002504
      2.42575      8.04608      4.63122        -0.000724     -0.001114     -0.002504
      4.19598      6.73848      1.66779         0.000724      0.001114     -0.002504
      0.31918      9.04167      1.68847        -0.000751     -0.001288     -0.001437
      6.30254      5.74289      4.65191         0.000751      0.001288     -0.001437
     12.92427      1.64939      4.23840         0.000751     -0.001288      0.001437
      6.94091     13.13517      1.27497        -0.000751      0.001288      0.001437
     10.81771      0.65380      1.29565         0.000724     -0.001114      0.002504
      9.04747     14.13076      4.25909        -0.000724      0.001114      0.002504
      9.04747      8.04608      4.25909        -0.000724     -0.001114      0.002504
     10.81771      6.73848      1.29565         0.000724      0.001114      0.002504
      6.94091      9.04167      1.27497        -0.000751     -0.001288      0.001437
     12.92427      5.74289      4.23840         0.000751      0.001288      0.001437
 -----------------------------------------------------------------------------------
    total drift:                                0.000000     -0.000000     -0.000000
```

The levels, in eV, are:

```
on the mesh  k = 0.3333 0.0000 0.0000  highest filled 2.2304  lowest empty 5.2162
on the mesh  k = 0.3333 0.5000 0.0000  highest filled 2.2166  lowest empty 5.1328
at an edge   k = 0.5000 0.0000 0.0000  highest filled 2.2449  lowest empty 5.2655
at an edge   k = 0.2500 0.5000 0.0000  highest filled 2.2070  lowest empty 5.1333
```

The gap is 5.1328 − 2.2449 = 2.8879 eV.

At a target of 2.00 GPa the points were:

```
point 1
DAV:  11    -0.136023241864E+04    0.90606E-06   -0.89024E-06  2144   0.113E-02
   1 F= -.13602324E+04 E0= -.13602324E+04  d E =-.338359E-13
  in kB      16.15064    19.00913    17.66252     0.00000     0.00000    -0.00000
  largest force 74.3 meV/Å
point 2
DAV:  11    -0.136033646721E+04   -0.20499E-05   -0.87106E-06  2112   0.139E-02
   1 F= -.13603365E+04 E0= -.13603365E+04  d E =-.628219-116
  in kB      18.68683    19.42145    19.25222     0.00000     0.00000     0.00000
  largest force 14.5 meV/Å
point 3
DAV:   9    -0.136034693082E+04    0.88055E-06   -0.12653E-05  2432   0.151E-02
   1 F= -.13603469E+04 E0= -.13603469E+04  d E =-.784869-103
  in kB      18.93317    19.08583    18.98376     0.00000     0.00000    -0.00000
  largest force 4.1 meV/Å
```

The last point's cell, positions and forces are:

```
  volume of cell :     1115.50
      direct lattice vectors                 reciprocal lattice vectors
     0.000000000  0.000000000  5.869983319     0.000000000  0.000000000  0.170358235
    13.222367442  0.000000000  0.000000000     0.075629421  0.000000000  0.000000000
     0.000000000 14.372167864  0.000000000     0.000000000  0.069578926  0.000000000

 POSITION                                       TOTAL-FORCE (eV/Angst)
 -----------------------------------------------------------------------------------
      4.64158      1.99768      3.14489        -0.001588      0.002172      0.001399
      0.37101      3.59304      4.70112        -0.000553     -0.000000      0.000480
      1.74841     12.26223      3.20824         0.001103     -0.000254      0.003366
      4.86277      2.10994      0.27325        -0.001103      0.000254      0.003366
      1.96960     12.37449      0.20989         0.001588     -0.002172      0.001399
      6.24017     10.77913      1.76613         0.000553     -0.000000      0.000480
      1.74841      9.29602      3.20824         0.001103      0.000254      0.003366
      4.64158      5.18840      3.14489        -0.001588     -0.002172      0.001399
      1.96960      9.18377      0.20989         0.001588      0.002172      0.001399
      4.86277      5.07615      0.27325        -0.001103     -0.000254      0.003366
     11.47395      2.10994      2.66175        -0.001103      0.000254     -0.003366
      6.98220      3.59304      4.10385        -0.000553     -0.000000     -0.000480
      8.58078     12.37449      2.72510         0.001588     -0.002172     -0.001399
     11.25277      1.99768      5.66009        -0.001588      0.002172     -0.001399
      8.35960     12.26223      5.59674         0.001103     -0.000254     -0.003366
     12.85136     10.77913      1.16886         0.000553     -0.000000     -0.000480
      8.58078      9.18377      2.72510         0.001588      0.002172     -0.001399
     11.47395      5.07615      2.66175        -0.001103     -0.000254     -0.003366
      8.35960      9.29602      5.59674         0.001103      0.000254     -0.003366
     11.25277      5.18840      5.66009        -0.001588     -0.002172     -0.001399
      5.73709      3.59304      1.87270         0.000355     -0.000000      0.003834
      0.87409     10.77913      4.80769        -0.000355     -0.000000      0.003834
     12.34828      3.59304      1.06229         0.000355     -0.000000     -0.003834
      7.48527     10.77913      3.99728        -0.000355     -0.000000     -0.003834
      1.54608      1.77517      1.45257         0.002756      0.001618     -0.001433
      5.06510     12.59700      4.38756        -0.002756     -0.001618     -0.001433
      5.06510      8.96125      4.38756        -0.002756      0.001618     -0.001433
      1.54608      5.41091      1.45257         0.002756     -0.001618     -0.001433
      8.15727      1.77517      1.48242         0.002756      0.001618      0.001433
     11.67628     12.59700      4.41742        -0.002756     -0.001618      0.001433
     11.67628      8.96125      4.41742        -0.002756      0.001618      0.001433
      8.15727      5.41091      1.48242         0.002756     -0.001618      0.001433
      3.12477      3.59304      4.69316        -0.002103     -0.000000      0.001616
      3.48642     10.77913      1.75817         0.002103     -0.000000      0.001616
      9.73595      3.59304      4.11181        -0.002103     -0.000000     -0.001616
     10.09760     10.77913      1.17682         0.002103     -0.000000     -0.001616
      6.30118      1.55044      4.56981         0.001279     -0.003891      0.000222
      0.31001     12.82173      1.63482        -0.001279      0.003891      0.000222
      4.18484      0.54839      1.61492         0.001114     -0.001809      0.002789
      2.42634     13.82378      4.54991        -0.001114      0.001809      0.002789
      2.42634      7.73448      4.54991        -0.001114     -0.001809      0.002789
      4.18484      6.63769      1.61492         0.001114      0.001809      0.002789
      0.31001      8.73652      1.63482        -0.001279     -0.003891      0.000222
      6.30118      5.63564      4.56981         0.001279      0.003891      0.000222
     12.91236      1.55044      4.23517         0.001279     -0.003891     -0.000222
      6.92119     12.82173      1.30018        -0.001279      0.003891     -0.000222
     10.79603      0.54839      1.32008         0.001114     -0.001809     -0.002789
      9.03753     13.82378      4.25507        -0.001114      0.001809     -0.002789
      9.03753      7.73448      4.25507        -0.001114     -0.001809     -0.002789
     10.79603      6.63769      1.32008         0.001114      0.001809     -0.002789
      6.92119      8.73652      1.30018        -0.001279     -0.003891     -0.000222
     12.91236      5.63564      4.23517         0.001279      0.003891     -0.000222
 -----------------------------------------------------------------------------------
    total drift:                                0.000000      0.000000      0.000000
```

The levels, in eV, are:

```
on the mesh  k = 0.3333 0.0000 0.0000  highest filled 2.5758  lowest empty 5.5061
on the mesh  k = 0.0000 0.5000 0.0000  highest filled 2.5115  lowest empty 5.4104
at an edge   k = 0.5000 0.0000 0.0000  highest filled 2.5846  lowest empty 5.5675
at an edge   k = 0.2500 0.5000 0.0000  highest filled 2.5518  lowest empty 5.4530
```

The gap is 5.4104 − 2.5846 = 2.8258 eV.

At a target of 4.00 GPa the points were:

```
point 1
DAV:  11    -0.135935843083E+04    0.17354E-05   -0.46256E-06  1816   0.106E-02
   1 F= -.13593584E+04 E0= -.13593584E+04  d E =-.186593E-20
  in kB      35.52509    38.24161    36.42986     0.00000     0.00000     0.00000
  largest force 94.8 meV/Å
point 2
DAV:  10    -0.135942515695E+04    0.96854E-06   -0.17826E-05  2896   0.191E-02
   1 F= -.13594252E+04 E0= -.13594252E+04  d E =-.320531-128
  in kB      38.44808    39.29497    39.19761     0.00000     0.00000     0.00000
  largest force 11.4 meV/Å
point 3
DAV:   8    -0.135943037682E+04    0.22593E-05   -0.80285E-06  2024   0.156E-02
   1 F= -.13594304E+04 E0= -.13594304E+04  d E =-.158134-118
  in kB      38.85548    38.96420    38.97957     0.00000     0.00000     0.00000
  largest force 4.1 meV/Å
```

The last point's cell, positions and forces are:

```
  volume of cell :     1065.80
      direct lattice vectors                 reciprocal lattice vectors
     0.000000000  0.000000000  5.797771917     0.000000000  0.000000000  0.172480052
    13.155021599  0.000000000  0.000000000     0.076016599  0.000000000  0.000000000
     0.000000000 13.974118251  0.000000000     0.000000000  0.071560866  0.000000000

 POSITION                                       TOTAL-FORCE (eV/Angst)
 -----------------------------------------------------------------------------------
      4.62236      1.90452      3.08003        -0.001849      0.001753      0.001280
      0.37306      3.49353      4.66457        -0.000571     -0.000000      0.000393
      1.74742     11.96324      3.13584         0.000098     -0.001624      0.002364
      4.83009      2.01088      0.23696        -0.000098      0.001624      0.002364
      1.95515     12.06960      0.18114         0.001849     -0.001753      0.001280
      6.20445     10.48059      1.76569         0.000571     -0.000000      0.000393
      1.74742      8.99794      3.13584         0.000098      0.001624      0.002364
      4.62236      5.08254      3.08003        -0.001849     -0.001753      0.001280
      1.95515      8.89158      0.18114         0.001849      0.001753      0.001280
      4.83009      4.97618      0.23696        -0.000098     -0.001624      0.002364
     11.40760      2.01088      2.66193        -0.000098      0.001624     -0.002364
      6.95057      3.49353      4.03208        -0.000571      0.000000     -0.000393
      8.53266     12.06960      2.71774         0.001849     -0.001753     -0.001280
     11.19987      1.90452      5.61663        -0.001849      0.001753     -0.001280
      8.32493     11.96324      5.56081         0.000098     -0.001624     -0.002364
     12.78196     10.48059      1.13320         0.000571      0.000000     -0.000393
      8.53266      8.89158      2.71774         0.001849      0.001753     -0.001280
     11.40760      4.97618      2.66193        -0.000098     -0.001624     -0.002364
      8.32493      8.99794      5.56081         0.000098      0.001624     -0.002364
     11.19987      5.08254      5.61663        -0.001849     -0.001753     -0.001280
      5.70900      3.49353      1.81349         0.000379     -0.000000      0.001451
      0.86851     10.48059      4.71237        -0.000379     -0.000000      0.001451
     12.28651      3.49353      1.08540         0.000379      0.000000     -0.001451
      7.44602     10.48059      3.98428        -0.000379     -0.000000     -0.001451
      1.55881      1.74322      1.47572         0.001922      0.001350      0.000159
      5.01870     12.23090      4.37461        -0.001922     -0.001350      0.000159
      5.01870      8.73028      4.37461        -0.001922      0.001350      0.000159
      1.55881      5.24384      1.47572         0.001922     -0.001350      0.000159
      8.13632      1.74322      1.42316         0.001922      0.001350     -0.000159
     11.59621     12.23090      4.32205        -0.001922     -0.001350     -0.000159
     11.59621      8.73028      4.32205        -0.001922      0.001350     -0.000159
      8.13632      5.24384      1.42316         0.001922     -0.001350     -0.000159
      3.09482      3.49353      4.59768         0.000066     -0.000000      0.001676
      3.48269     10.48059      1.69880        -0.000066      0.000000      0.001676
      9.67234      3.49353      4.09898         0.000066      0.000000     -0.001676
     10.06020     10.48059      1.20009        -0.000066      0.000000     -0.001676
      6.27267      1.45558      4.48417         0.001912     -0.002231      0.002801
      0.30484     12.51854      1.58528        -0.001912      0.002231      0.002801
      4.15448      0.44422      1.56780         0.001368     -0.001091      0.002498
      2.42303     13.52990      4.46669        -0.001368      0.001091      0.002498
      2.42303      7.43127      4.46669        -0.001368     -0.001091      0.002498
      4.15448      6.54284      1.56780         0.001368      0.001091      0.002498
      0.30484      8.44264      1.58528        -0.001912     -0.002231      0.002801
      6.27267      5.53148      4.48417         0.001912      0.002231      0.002801
     12.85018      1.45558      4.21249         0.001912     -0.002231     -0.002801
      6.88235     12.51854      1.31360        -0.001912      0.002231     -0.002801
     10.73199      0.44422      1.33108         0.001368     -0.001091     -0.002498
      9.00054     13.52990      4.22997        -0.001368      0.001091     -0.002498
      9.00054      7.43127      4.22997        -0.001368     -0.001091     -0.002498
     10.73199      6.54284      1.33108         0.001368      0.001091     -0.002498
      6.88235      8.44264      1.31360        -0.001912     -0.002231     -0.002801
     12.85018      5.53148      4.21249         0.001912      0.002231     -0.002801
 -----------------------------------------------------------------------------------
    total drift:                                0.000000      0.000000      0.000000
```

The levels, in eV, are:

```
on the mesh  k = 0.0000 0.0000 0.0000  highest filled 3.0180  lowest empty 5.8561
on the mesh  k = 0.0000 0.5000 0.0000  highest filled 2.9352  lowest empty 5.7503
at an edge   k = 0.5000 0.0000 0.0000  highest filled 3.0021  lowest empty 5.9349
at an edge   k = 0.2500 0.5000 0.0000  highest filled 2.9663  lowest empty 5.8489
```

The gap is 5.7503 − 3.0180 = 2.7323 eV.

Together, the points are:

| pressure (GPa) | volume (Å³/atom) | energy (meV/atom) | a, b, c (Å) | space group | gap (eV) | Ba–Br (Å) | Ba–O (Å) | Ca–Br (Å) | Ca–O (Å) | Pb–O (Å) |
| --- | --- | --- | --- | --- | --- | --- | --- | --- | --- | --- |
| 0.000 | 23.004 | 0.00 | 13.2518, 15.1353, 5.9641 | Pnma | 2.900 | 3.5742 | 2.7241 | 3.1094 | 2.3896 | 2.2056 |
| 0.748 | 22.317 | 1.54 | 13.2435, 14.7846, 5.9269 | Pnma | 2.888 | 3.5624 | 2.7188 | 3.0840 | 2.3844 | 2.2006 |
| 2.005 | 21.452 | 8.80 | 13.2224, 14.3722, 5.8700 | Pnma | 2.826 | 3.5652 | 2.7097 | 3.0519 | 2.3774 | 2.1927 |
| 4.003 | 20.496 | 26.43 | 13.1550, 13.9741, 5.7978 | Pnma | 2.732 | 3.5472 | 2.6938 | 3.0179 | 2.3645 | 2.1829 |

By 4.00 GPa the crystal's lengths have changed by -3.77% on average, and its mean bond lengths by -0.75% for Ba–Br, -1.11% for Ba–O, -2.94% for Ca–Br, -1.05% for Ca–O and -1.03% for Pb–O. The columns of bonds follow the same pairs of atoms at every pressure, those that at rest are within 1.2 times an atom's nearest distance and under 1 Å longer than the sum of the covalent radii, or else under 1.1 times that sum, counting only a cation's distances to anions.

The Birch–Murnaghan equation of third order is P = (3K/2)(x⁷ − x⁵)[1 + (3/4)(K′ − 4)(x² − 1)], with x = (V₀/V)^(1/3). With V₀ held at 23.004 Å³/atom, a fit to 4 points gives K = 21.4 ± 0.3 GPa and K′ = 8.79 ± 0.30, where the error bars are the standard errors of the fit. It returns the pressures 0.000 0.740 2.011 4.001 GPa, and misses none by more than 0.009. A single crystal under pressure has the same stress everywhere, so K should equal Reuss's bound from the elastic tensor, which is 21.5 GPa.

The parabola through the three points nearest to zero pressure gives the gap a slope of -3.4 ± 26.5 meV/GPa. Against the logarithm of the volume the slope, which is the gap's deformation potential, is -0.12 ± 0.46 eV. The error bar is the largest change as further points join the fit.

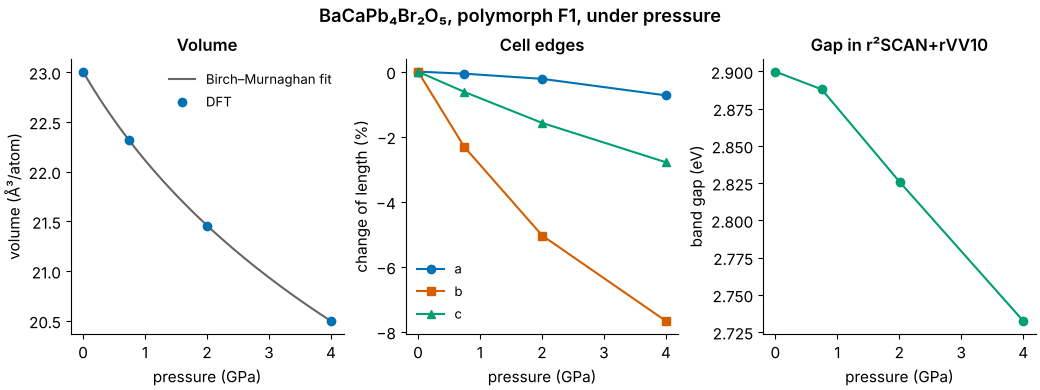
The volume of polymorph F1 against pressure (left), and the change in its cell's edges (middle) and its gap in DFT (right). That is the conventional Pnma cell of these runs, whose a, b and c at rest are 13.25, 15.14 and 5.96 Å. At 4.00 GPa the volume is 10.9% smaller than at rest.

### As a strained film

The (0 1 0) planes are the lattice's most widely spaced, with the normal (0.00, 1.00, 0.00), and are the one orientation tried for a film. That plane is stretched or squeezed equally in all directions, as a substrate would hold it, with a positive misfit for a stretch, while the atoms, the thickness and the tilt of the cell's third axis relax. The cell is bulk crystal, with no surface or interface.

At a misfit of -2.0% the points were:

```
point 1
DAV:  11    -0.136053039291E+04    0.10470E-05   -0.47141E-06  1856   0.983E-03
   1 F= -.13605304E+04 E0= -.13605304E+04  d E =-.967391E-30
  in kB      12.46681    -2.39228    21.11803     0.00000     0.00000     0.00000
  largest force 25.2 meV/Å
point 2
DAV:   9    -0.136053242460E+04   -0.23368E-05   -0.69181E-06  1992   0.166E-02
   1 F= -.13605324E+04 E0= -.13605324E+04  d E =-.152196E-15
  in kB      13.42089    -0.99889    21.85779     0.00000     0.00000     0.00000
  largest force 4.3 meV/Å
```

The last point's cell, positions and forces are:

```
  volume of cell :     1173.49
      direct lattice vectors                 reciprocal lattice vectors
     0.000000000  0.000000000  5.844822200     0.000000000  0.000000000  0.171091603
    12.986776200  0.000000000  0.000000000     0.077001404  0.000000000  0.000000000
     0.000000000 15.459901216  0.000000000     0.000000000  0.064683466  0.000000000

 POSITION                                       TOTAL-FORCE (eV/Angst)
 -----------------------------------------------------------------------------------
      4.47880      2.23982      3.17512        -0.000575      0.004107     -0.000966
      0.30575      3.86498      4.64406        -0.000792      0.000000     -0.001613
      1.75393     13.08841      3.24459         0.001601     -0.001267     -0.000339
      4.73946      2.37150      0.32218        -0.001601      0.001267     -0.000339
      2.01458     13.22008      0.25270         0.000575     -0.004107     -0.000966
      6.18764     11.59493      1.72165         0.000792      0.000000     -0.001613
      1.75393     10.10145      3.24459         0.001601      0.001267     -0.000339
      4.47880      5.49013      3.17512        -0.000575     -0.004107     -0.000966
      2.01458      9.96977      0.25270         0.000575      0.004107     -0.000966
      4.73946      5.35846      0.32218        -0.001601     -0.001267     -0.000339
     11.23284      2.37150      2.60023        -0.001601      0.001267      0.000339
      6.79914      3.86498      4.12317        -0.000792      0.000000      0.001613
      8.50797     13.22008      2.66971         0.000575     -0.004107      0.000966
     10.97219      2.23982      5.59212        -0.000575      0.004107      0.000966
      8.24732     13.08841      5.52264         0.001601     -0.001267      0.000339
     12.68102     11.59493      1.20076         0.000792      0.000000      0.001613
      8.50797      9.96977      2.66971         0.000575      0.004107      0.000966
     11.23284      5.35846      2.60023        -0.001601     -0.001267      0.000339
      8.24732     10.10145      5.52264         0.001601      0.001267      0.000339
     10.97219      5.49013      5.59212        -0.000575     -0.004107      0.000966
      5.58298      3.86498      1.91780         0.000816      0.000000     -0.002208
      0.91041     11.59493      4.84021        -0.000816      0.000000     -0.002208
     12.07636      3.86498      1.00461         0.000816      0.000000      0.002208
      7.40380     11.59493      3.92702        -0.000816      0.000000      0.002208
      1.42692      1.87271      1.35447        -0.001183      0.001249      0.000859
      5.06647     13.58719      4.27688         0.001183     -0.001249      0.000859
      5.06647      9.60266      4.27688         0.001183      0.001249      0.000859
      1.42692      5.85724      1.35447        -0.001183     -0.001249      0.000859
      7.92031      1.87271      1.56794        -0.001183      0.001249     -0.000859
     11.55986     13.58719      4.49035         0.001183     -0.001249     -0.000859
     11.55986      9.60266      4.49035         0.001183      0.001249     -0.000859
      7.92031      5.85724      1.56794        -0.001183     -0.001249     -0.000859
      3.02980      3.86498      4.73316        -0.002879      0.000000      0.000076
      3.46359     11.59493      1.81075         0.002879      0.000000      0.000076
      9.52318      3.86498      4.03407        -0.002879      0.000000     -0.000076
      9.95698     11.59493      1.11166         0.002879      0.000000     -0.000076
      6.17018      1.78995      4.58527        -0.000577      0.001722     -0.000019
      0.32320     13.66995      1.66286         0.000577     -0.001722     -0.000019
      4.10594      0.77974      1.64135        -0.000764     -0.003180      0.000370
      2.38744     14.68016      4.56377         0.000764      0.003180      0.000370
      2.38744      8.50969      4.56377         0.000764     -0.003180      0.000370
      4.10594      6.95021      1.64135        -0.000764      0.003180      0.000370
      0.32320      9.51990      1.66286         0.000577      0.001722     -0.000019
      6.17018      5.94000      4.58527        -0.000577     -0.001722     -0.000019
     12.66357      1.78995      4.18196        -0.000577      0.001722      0.000019
      6.81659     13.66995      1.25955         0.000577     -0.001722      0.000019
     10.59933      0.77974      1.28106        -0.000764     -0.003180     -0.000370
      8.88083     14.68016      4.20347         0.000764      0.003180     -0.000370
      8.88083      8.50969      4.20347         0.000764     -0.003180     -0.000370
     10.59933      6.95021      1.28106        -0.000764      0.003180     -0.000370
      6.81659      9.51990      1.25955         0.000577      0.001722      0.000019
     12.66357      5.94000      4.18196        -0.000577     -0.001722      0.000019
 -----------------------------------------------------------------------------------
    total drift:                                0.000000     -0.000000     -0.000000
```

The levels, in eV, are:

```
on the mesh  k = 0.3333 0.0000 0.0000  highest filled 2.0947  lowest empty 5.1146
on the mesh  k = 0.3333 0.5000 0.0000  highest filled 2.0726  lowest empty 5.0167
at an edge   k = 0.5000 0.0000 0.0000  highest filled 2.1197  lowest empty 5.1037
at an edge   k = 0.2500 0.5000 0.0000  highest filled 2.0454  lowest empty 5.0356
```

The gap is 5.0167 − 2.1197 = 2.8970 eV.

At a misfit of +2.0% the points were:

```
point 1
DAV:  11    -0.136054751013E+04    0.69606E-06   -0.38944E-06  1728   0.998E-03
   1 F= -.13605475E+04 E0= -.13605475E+04  d E =-.941463E-54
  in kB     -13.09306     0.41533   -21.13895     0.00000     0.00000     0.00000
  largest force 32.1 meV/Å
point 2
DAV:   9    -0.136054988990E+04    0.60267E-07   -0.42884E-06  1776   0.194E-02
   1 F= -.13605499E+04 E0= -.13605499E+04  d E =-.773949E-43
  in kB     -13.70837    -0.94313   -21.50769     0.00000     0.00000    -0.00000
  largest force 16.6 meV/Å
point 3
DAV:   8    -0.136055009978E+04    0.34938E-06   -0.19855E-06  1512   0.106E-02
   1 F= -.13605501E+04 E0= -.13605501E+04  d E =-.384740E-39
  in kB     -13.80388    -1.07876   -21.52122     0.00000     0.00000     0.00000
  largest force 14.4 meV/Å
point 4
DAV:   7    -0.136055024550E+04    0.56191E-06   -0.11526E-05  2456   0.175E-02
   1 F= -.13605502E+04 E0= -.13605502E+04  d E =-.337739E-38
  in kB     -13.80429    -1.13382   -21.50681     0.00000     0.00000     0.00000
  largest force 10.1 meV/Å
point 5
DAV:   7    -0.136055042486E+04    0.22248E-05   -0.11860E-05  2440   0.171E-02
   1 F= -.13605504E+04 E0= -.13605504E+04  d E =-.950931E-38
  in kB     -13.84264    -1.05623   -21.42216     0.00000     0.00000    -0.00000
  largest force 5.8 meV/Å
```

The last point's cell, positions and forces are:

```
  volume of cell :     1221.41
      direct lattice vectors                 reciprocal lattice vectors
     0.000000000  0.000000000  6.083386400     0.000000000  0.000000000  0.164382128
    13.516848600  0.000000000  0.000000000     0.073981742  0.000000000  0.000000000
     0.000000000 14.853852570  0.000000000     0.000000000  0.067322602  0.000000000

 POSITION                                       TOTAL-FORCE (eV/Angst)
 -----------------------------------------------------------------------------------
      4.76577      2.12947      3.31565         0.002932      0.002154      0.001846
      0.38403      3.71346      4.83626         0.001150     -0.000000      0.000092
      1.74826     12.61103      3.40216         0.002079     -0.003345      0.001621
      5.01016      2.24282      0.36046        -0.002079      0.003345      0.001621
      1.99266     12.72438      0.27396        -0.002932     -0.002154      0.001846
      6.37439     11.14039      1.79457        -0.001150     -0.000000      0.000092
      1.74826      9.66975      3.40216         0.002079      0.003345      0.001621
      4.76577      5.29745      3.31565         0.002932     -0.002154      0.001846
      1.99266      9.55640      0.27396        -0.002932      0.002154      0.001846
      5.01016      5.18411      0.36046        -0.002079     -0.003345      0.001621
     11.76859      2.24282      2.68123        -0.002079      0.003345     -0.001621
      7.14245      3.71346      4.28882         0.001150     -0.000000     -0.000092
      8.75108     12.72438      2.76773        -0.002932     -0.002154     -0.001846
     11.52419      2.12947      5.80943         0.002932      0.002154     -0.001846
      8.50668     12.61103      5.72292         0.002079     -0.003345     -0.001621
     13.13282     11.14039      1.24713        -0.001150     -0.000000     -0.000092
      8.75108      9.55640      2.76773        -0.002932      0.002154     -0.001846
     11.76859      5.18411      2.68123        -0.002079     -0.003345     -0.001621
      8.50668      9.66975      5.72292         0.002079      0.003345     -0.001621
     11.52419      5.29745      5.80943         0.002932     -0.002154     -0.001846
      5.88738      3.71346      2.02247         0.000151     -0.000000      0.000686
      0.87104     11.14039      5.06417        -0.000151     -0.000000      0.000686
     12.64581      3.71346      1.01922         0.000151     -0.000000     -0.000686
      7.62947     11.14039      4.06091        -0.000151     -0.000000     -0.000686
      1.58226      1.80157      1.42608        -0.000075     -0.001784     -0.000637
      5.17616     13.05228      4.46778         0.000075      0.001784     -0.000637
      5.17616      9.22850      4.46778         0.000075     -0.001784     -0.000637
      1.58226      5.62536      1.42608        -0.000075      0.001784     -0.000637
      8.34069      1.80157      1.61561        -0.000075     -0.001784      0.000637
     11.93458     13.05228      4.65730         0.000075      0.001784      0.000637
     11.93458      9.22850      4.65730         0.000075     -0.001784      0.000637
      8.34069      5.62536      1.61561        -0.000075      0.001784      0.000637
      3.25593      3.71346      4.95563        -0.005570     -0.000000      0.001734
      3.50249     11.14039      1.91394         0.005570     -0.000000      0.001734
     10.01436      3.71346      4.16945        -0.005570     -0.000000     -0.001734
     10.26091     11.14039      1.12775         0.005570     -0.000000     -0.001734
      6.42687      1.68573      4.80301        -0.000072     -0.000742      0.000374
      0.33155     13.16812      1.76132         0.000072      0.000742      0.000374
      4.30661      0.71096      1.74116        -0.003635     -0.000027      0.004022
      2.45181     14.14289      4.78285         0.003635      0.000027      0.004022
      2.45181      8.13789      4.78285         0.003635     -0.000027      0.004022
      4.30661      6.71597      1.74116        -0.003635      0.000027      0.004022
      0.33155      9.11266      1.76132         0.000072     -0.000742      0.000374
      6.42687      5.74120      4.80301        -0.000072      0.000742      0.000374
     13.18530      1.68573      4.32207        -0.000072     -0.000742     -0.000374
      7.08998     13.16812      1.28037         0.000072      0.000742     -0.000374
     11.06504      0.71096      1.30054        -0.003635     -0.000027     -0.004022
      9.21023     14.14289      4.34223         0.003635      0.000027     -0.004022
      9.21023      8.13789      4.34223         0.003635     -0.000027     -0.004022
     11.06504      6.71597      1.30054        -0.003635      0.000027     -0.004022
      7.08998      9.11266      1.28037         0.000072     -0.000742     -0.000374
     13.18530      5.74120      4.32207        -0.000072      0.000742     -0.000374
 -----------------------------------------------------------------------------------
    total drift:                               -0.000000     -0.000000      0.000000
```

The levels, in eV, are:

```
on the mesh  k = 0.3333 0.0000 0.0000  highest filled 1.8576  lowest empty 4.8790
on the mesh  k = 0.0000 0.5000 0.0000  highest filled 1.7917  lowest empty 4.7203
at an edge   k = 0.5000 0.0000 0.0000  highest filled 1.8717  lowest empty 4.9011
at an edge   k = 0.2500 0.5000 0.0000  highest filled 1.8389  lowest empty 4.7415
```

The gap is 4.7203 − 1.8717 = 2.8486 eV.

The stress that the unstrained cell keeps does work on any strain, which would favour one sign. So the strain energy is the energy less V₀ σ₀:ε, where ε is the whole strain of the relaxed cell. Together, the points are:

| misfit (%) | energy (meV/atom) | strain energy (meV/atom) | from the elastic tensor (meV/atom) | mean tension in the plane (GPa) | strain along the normal (%) | space group | gap (eV) |
| --- | --- | --- | --- | --- | --- | --- | --- |
| -2.0 | 5.24 | 5.23 | 5.05 | -1.864 | 2.14 | Pnma | 2.897 |
| 0.0 | 0.00 | 0.00 | 0.00 | 0.000 | 0.00 | Pnma | 2.900 |
| 2.0 | 4.89 | 4.89 | 5.05 | 1.667 | -1.86 | Pnma | 2.849 |

The elastic tensor gives this plane a biaxial modulus M of 88.0 GPa, an energy of M e² per volume, and a strain along the normal of -1.02 e. The strain energies depart from that as the response stops being linear.

A strain can split a band edge or change which band it is, so the gap's slope is given for each side, from the unstrained point and the nearest other. For each 1% by which the misfit rises it is +1 meV when squeezed and -26 meV when stretched.

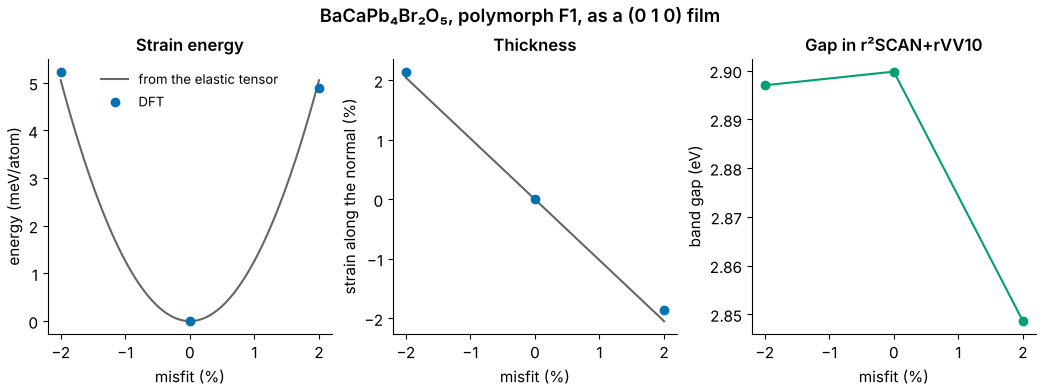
The strain energy of polymorph F1 when its (0 1 0) plane is stretched or squeezed equally in all directions (left), and its strain along the normal (middle) and its gap in DFT (right). The grey lines are what the elastic tensor predicts.

### How far to trust it

The error bars are those of the fits, and leave out the functional's error and the effect of temperature. These runs follow this polymorph alone, in its own cell and symmetry, so they would miss most transitions. These gaps are those of r²SCAN+rVV10, which are usually too small, so their changes mean more than their sizes.
